# The melt: density, structure, diffusion, conductivity and viscosity: Mg5Sn4O2F14, polymorph F1

The nominal charges in Mg5Sn4O2F14 are Mg +2, Sn +2, O -2 and F -1.

Classical molecular dynamics of the melt in a learned interatomic potential, with diffusion from mean squared displacements and viscosity from the Green–Kubo relation. A melt has no memory of a polymorph, so this holds for the composition. The box holds 300 atoms for 82 ps, so the melt cannot part into two liquids or lose a gas as a real one might, and diffusion in so small a box is somewhat too slow. The nuclei are classical, and the potential has no explicit electrons.

A box of 300 atoms was melted at 1600 K and drawn out into a cube. Copies were run at 1.05, 1.2 and 1.35 times 1110 K, from which a slab of polymorph F1 showed signs of melting beside its melt in the runs on the crystal. The melting point may lie well below that. Each settled for 12 ps and was measured for 20 ps at zero pressure, and then ran for 50 ps at its mean volume with a weak thermostat. The time step was 2 fs.

A run is left out if it swelled to over 2.5 times the volume of the crystal at rest, as when something boils off, or if its volume drifted steadily by over 6% from the first three tenths of the measured stretch to the last three. So is any run hotter than one that swelled.

| T (K) | Volume over the crystal's | Drift (%) | Kept |
| --- | --- | --- | --- |
| 1170 | 1.26 ± 0.02 | -1.8 | yes |
| 1330 | 1.32 ± 0.02 | 2.8 | yes |
| 1500 | 1.38 ± 0.01 | -0.7 | yes |

## Density and heat capacity

The enthalpy is measured from the crystal at rest, whose volume is 13.85 Å³ per atom. Errors are from five blocks, and are doubled, since a melt's blocks are correlated. The density is 1.66054 × 35.774/V, where 35.774 is the mean atomic mass.

| T set (K) | T found (K) | Enthalpy (meV/atom) | V (Å³/atom) | Density (g/cm³) |
| --- | --- | --- | --- | --- |
| 1170 | 1171 | 424.8 ± 9.3 | 17.39 ± 0.26 | 3.416 ± 0.050 |
| 1330 | 1312 | 481.2 ± 8.7 | 18.23 ± 0.29 | 3.258 ± 0.052 |
| 1500 | 1508 | 544.3 ± 7.5 | 19.15 ± 0.20 | 3.102 ± 0.032 |

A melt that is still settling, or boiling, shows a drift. These are successive tenths of each measured stretch, as the enthalpy and V.

| Tenth | 1170 K | 1330 K | 1500 K |
| --- | --- | --- | --- |
| 1 | 427.3, 17.78 | 471.1, 17.82 | 543.6, 19.55 |
| 2 | 440.5, 17.91 | 479.6, 17.76 | 569.2, 19.27 |
| 3 | 434.4, 17.31 | 484.2, 18.09 | 554.2, 19.01 |
| 4 | 435.1, 17.42 | 468.0, 17.88 | 533.9, 18.71 |
| 5 | 428.7, 17.11 | 464.5, 18.47 | 524.3, 18.63 |
| 6 | 422.2, 17.10 | 478.5, 18.62 | 542.6, 19.44 |
| 7 | 435.2, 17.25 | 506.4, 18.50 | 545.8, 19.45 |
| 8 | 405.1, 17.15 | 481.1, 18.32 | 546.8, 19.17 |
| 9 | 404.8, 17.39 | 497.2, 18.60 | 537.0, 18.95 |
| 10 | 414.5, 17.49 | 481.9, 18.28 | 545.3, 19.30 |

A straight line's slope is Σ (T − T̄) y / Σ (T − T̄)², with the temperatures found, and its error is from the points' errors or their scatter, whichever is larger. With y = ln V the expansion is 16.23/57289 = 283 ± 52 × 10⁻⁶/K, and with y the enthalpy the heat capacity is 20195/57289 = 0.3525 meV/K per atom, or 4.09 ± 0.40 k.

## Structure

g(r) is the density of one element's atoms at a distance r from another's, over their mean density. It was gathered in steps of 0.05 Å, and is printed in steps of 0.1 Å from the first that isn't empty.

At 1170 K:

| r (Å) | O–O | O–F | O–Mg | O–Sn | F–F | F–Mg | F–Sn | Mg–Mg | Mg–Sn | Sn–Sn |
| --- | --- | --- | --- | --- | --- | --- | --- | --- | --- | --- |
| 1.65 | 0 | 0 | 0 | 0 | 0 | 0.22 | 0 | 0 | 0 | 0 |
| 1.75 | 0 | 0 | 0.15 | 0.03 | 0 | 2.76 | 0 | 0 | 0 | 0 |
| 1.85 | 0 | 0 | 1.03 | 1.35 | 0 | 7.30 | 0.14 | 0 | 0 | 0 |
| 1.95 | 0 | 0 | 2.35 | 8.44 | 0 | 8.16 | 1.00 | 0 | 0 | 0 |
| 2.05 | 0 | 0 | 2.10 | 15.42 | 0 | 5.53 | 2.24 | 0 | 0 | 0 |
| 2.15 | 0 | 0 | 1.50 | 12.40 | 0.03 | 3.00 | 2.24 | 0 | 0 | 0 |
| 2.25 | 0.02 | 0.02 | 0.71 | 6.36 | 0.21 | 1.61 | 1.63 | 0 | 0 | 0 |
| 2.35 | 0.23 | 0.11 | 0.38 | 3.02 | 0.60 | 0.90 | 1.09 | 0 | 0 | 0 |
| 2.45 | 0.82 | 0.38 | 0.20 | 1.33 | 1.22 | 0.60 | 0.82 | 0 | 0 | 0 |
| 2.55 | 2.76 | 0.87 | 0.19 | 0.71 | 1.83 | 0.43 | 0.70 | 0.02 | 0 | 0 |
| 2.65 | 5.01 | 1.26 | 0.12 | 0.53 | 2.29 | 0.36 | 0.62 | 0.09 | 0 | 0 |
| 2.75 | 5.11 | 1.48 | 0.12 | 0.37 | 2.44 | 0.32 | 0.59 | 0.41 | 0.01 | 0 |
| 2.85 | 4.95 | 1.74 | 0.07 | 0.38 | 2.36 | 0.33 | 0.59 | 0.73 | 0.04 | 0.02 |
| 2.95 | 4.22 | 1.63 | 0.10 | 0.36 | 2.14 | 0.35 | 0.60 | 1.49 | 0.11 | 0.12 |
| 3.05 | 3.55 | 1.46 | 0.09 | 0.30 | 1.89 | 0.38 | 0.62 | 1.89 | 0.26 | 0.30 |
| 3.15 | 2.31 | 1.28 | 0.09 | 0.36 | 1.64 | 0.43 | 0.66 | 2.37 | 0.46 | 0.73 |
| 3.25 | 2.21 | 1.08 | 0.13 | 0.37 | 1.37 | 0.51 | 0.62 | 2.69 | 0.69 | 1.21 |
| 3.35 | 1.63 | 0.90 | 0.19 | 0.37 | 1.18 | 0.60 | 0.67 | 2.79 | 0.93 | 1.67 |
| 3.45 | 1.11 | 0.74 | 0.23 | 0.50 | 1.02 | 0.72 | 0.67 | 3.12 | 1.16 | 2.17 |
| 3.55 | 0.88 | 0.65 | 0.25 | 0.52 | 0.92 | 0.82 | 0.68 | 3.24 | 1.26 | 2.43 |
| 3.65 | 0.55 | 0.54 | 0.34 | 0.55 | 0.88 | 0.95 | 0.73 | 2.97 | 1.40 | 2.54 |
| 3.75 | 0.50 | 0.54 | 0.44 | 0.64 | 0.85 | 1.09 | 0.73 | 2.35 | 1.46 | 2.52 |
| 3.85 | 0.37 | 0.51 | 0.47 | 0.79 | 0.85 | 1.17 | 0.77 | 1.89 | 1.44 | 2.51 |
| 3.95 | 0.45 | 0.51 | 0.60 | 0.85 | 0.82 | 1.26 | 0.80 | 1.44 | 1.34 | 2.14 |
| 4.05 | 0.32 | 0.51 | 0.71 | 0.94 | 0.78 | 1.36 | 0.85 | 1.00 | 1.19 | 1.82 |
| 4.15 | 0.39 | 0.50 | 0.77 | 1.14 | 0.78 | 1.41 | 0.88 | 0.82 | 1.02 | 1.59 |
| 4.25 | 0.34 | 0.54 | 0.88 | 1.14 | 0.74 | 1.50 | 0.91 | 0.70 | 0.98 | 1.57 |
| 4.35 | 0.38 | 0.55 | 0.97 | 1.21 | 0.77 | 1.57 | 0.94 | 0.66 | 0.84 | 1.39 |
| 4.45 | 0.44 | 0.60 | 1.08 | 1.38 | 0.78 | 1.61 | 0.98 | 0.65 | 0.80 | 1.29 |
| 4.55 | 0.55 | 0.69 | 1.15 | 1.63 | 0.83 | 1.58 | 1.05 | 0.68 | 0.77 | 1.23 |
| 4.65 | 0.68 | 0.76 | 1.14 | 1.54 | 0.94 | 1.45 | 1.08 | 0.67 | 0.71 | 1.08 |
| 4.75 | 0.73 | 0.80 | 1.08 | 1.61 | 0.98 | 1.36 | 1.06 | 0.72 | 0.71 | 1.05 |
| 4.85 | 0.73 | 0.89 | 1.01 | 1.49 | 1.05 | 1.29 | 1.02 | 0.77 | 0.68 | 0.95 |
| 4.95 | 1.16 | 0.92 | 0.89 | 1.41 | 1.13 | 1.17 | 1.01 | 0.81 | 0.68 | 0.91 |
| 5.05 | 1.09 | 1.00 | 0.79 | 1.36 | 1.18 | 1.07 | 0.98 | 0.89 | 0.65 | 0.89 |
| 5.15 | 1.16 | 1.05 | 0.75 | 1.25 | 1.25 | 1.01 | 0.98 | 0.94 | 0.68 | 0.86 |
| 5.25 | 1.20 | 1.10 | 0.72 | 1.22 | 1.23 | 0.95 | 0.95 | 0.95 | 0.70 | 0.84 |
| 5.35 | 1.40 | 1.10 | 0.70 | 1.16 | 1.26 | 0.92 | 0.94 | 1.08 | 0.68 | 0.86 |
| 5.45 | 1.51 | 1.09 | 0.68 | 1.16 | 1.24 | 0.90 | 0.92 | 1.10 | 0.71 | 0.84 |
| 5.55 | 1.32 | 1.08 | 0.72 | 1.11 | 1.22 | 0.88 | 0.91 | 1.17 | 0.74 | 0.86 |
| 5.65 | 1.51 | 1.08 | 0.75 | 1.11 | 1.17 | 0.88 | 0.88 | 1.26 | 0.79 | 0.84 |
| 5.75 | 1.45 | 1.05 | 0.74 | 1.10 | 1.14 | 0.91 | 0.88 | 1.22 | 0.82 | 0.88 |
| 5.85 | 1.45 | 0.98 | 0.77 | 1.04 | 1.09 | 0.89 | 0.89 | 1.31 | 0.83 | 0.90 |
| 5.95 | 1.25 | 1.00 | 0.80 | 1.07 | 1.06 | 0.92 | 0.90 | 1.33 | 0.88 | 0.93 |

At 1330 K:

| r (Å) | O–O | O–F | O–Mg | O–Sn | F–F | F–Mg | F–Sn | Mg–Mg | Mg–Sn | Sn–Sn |
| --- | --- | --- | --- | --- | --- | --- | --- | --- | --- | --- |
| 1.55 | 0 | 0 | 0 | 0 | 0 | 0.01 | 0 | 0 | 0 | 0 |
| 1.65 | 0 | 0 | 0.01 | 0 | 0 | 0.34 | 0 | 0 | 0 | 0 |
| 1.75 | 0 | 0 | 0.31 | 0.07 | 0 | 3.18 | 0 | 0 | 0 | 0 |
| 1.85 | 0 | 0 | 1.43 | 1.99 | 0 | 7.43 | 0.24 | 0 | 0 | 0 |
| 1.95 | 0 | 0 | 2.66 | 9.69 | 0 | 7.78 | 1.18 | 0 | 0 | 0 |
| 2.05 | 0 | 0 | 2.30 | 14.52 | 0.01 | 5.30 | 2.31 | 0 | 0 | 0 |
| 2.15 | 0 | 0 | 1.52 | 10.78 | 0.05 | 2.95 | 2.21 | 0 | 0 | 0 |
| 2.25 | 0.02 | 0.04 | 0.82 | 6.21 | 0.27 | 1.64 | 1.70 | 0 | 0 | 0 |
| 2.35 | 0.24 | 0.15 | 0.43 | 3.07 | 0.67 | 0.97 | 1.21 | 0 | 0 | 0 |
| 2.45 | 1.18 | 0.44 | 0.33 | 1.66 | 1.24 | 0.67 | 0.86 | 0 | 0 | 0 |
| 2.55 | 2.22 | 0.84 | 0.21 | 0.89 | 1.75 | 0.51 | 0.71 | 0.04 | 0 | 0 |
| 2.65 | 4.23 | 1.28 | 0.10 | 0.59 | 2.12 | 0.41 | 0.64 | 0.10 | 0 | 0.01 |
| 2.75 | 4.73 | 1.51 | 0.15 | 0.48 | 2.27 | 0.38 | 0.62 | 0.39 | 0.02 | 0.02 |
| 2.85 | 4.58 | 1.65 | 0.11 | 0.37 | 2.25 | 0.36 | 0.58 | 0.77 | 0.05 | 0.04 |
| 2.95 | 4.08 | 1.46 | 0.11 | 0.35 | 2.12 | 0.36 | 0.58 | 1.28 | 0.16 | 0.12 |
| 3.05 | 3.24 | 1.44 | 0.10 | 0.39 | 1.90 | 0.42 | 0.61 | 1.81 | 0.32 | 0.40 |
| 3.15 | 2.63 | 1.29 | 0.12 | 0.37 | 1.66 | 0.46 | 0.62 | 2.27 | 0.54 | 0.73 |
| 3.25 | 2.31 | 1.15 | 0.16 | 0.39 | 1.44 | 0.53 | 0.63 | 2.51 | 0.78 | 1.21 |
| 3.35 | 1.53 | 0.98 | 0.20 | 0.48 | 1.26 | 0.61 | 0.63 | 2.73 | 0.95 | 1.83 |
| 3.45 | 1.37 | 0.80 | 0.24 | 0.48 | 1.10 | 0.70 | 0.64 | 3.05 | 1.12 | 1.92 |
| 3.55 | 1.02 | 0.74 | 0.32 | 0.59 | 0.99 | 0.79 | 0.69 | 2.95 | 1.24 | 2.16 |
| 3.65 | 0.65 | 0.63 | 0.35 | 0.65 | 0.89 | 0.91 | 0.70 | 2.82 | 1.41 | 2.46 |
| 3.75 | 0.65 | 0.58 | 0.44 | 0.72 | 0.89 | 1.01 | 0.72 | 2.39 | 1.49 | 2.35 |
| 3.85 | 0.60 | 0.55 | 0.52 | 0.79 | 0.84 | 1.14 | 0.76 | 1.95 | 1.44 | 2.41 |
| 3.95 | 0.68 | 0.53 | 0.67 | 0.85 | 0.82 | 1.19 | 0.80 | 1.41 | 1.31 | 2.05 |
| 4.05 | 0.55 | 0.51 | 0.74 | 0.97 | 0.79 | 1.31 | 0.84 | 1.13 | 1.25 | 1.81 |
| 4.15 | 0.49 | 0.54 | 0.79 | 1.07 | 0.76 | 1.40 | 0.88 | 0.86 | 1.01 | 1.66 |
| 4.25 | 0.58 | 0.57 | 0.91 | 1.06 | 0.76 | 1.48 | 0.91 | 0.78 | 0.95 | 1.59 |
| 4.35 | 0.56 | 0.55 | 0.98 | 1.25 | 0.79 | 1.51 | 0.95 | 0.66 | 0.87 | 1.44 |
| 4.45 | 0.70 | 0.62 | 1.04 | 1.36 | 0.81 | 1.55 | 0.99 | 0.72 | 0.77 | 1.25 |
| 4.55 | 0.64 | 0.70 | 1.07 | 1.43 | 0.84 | 1.51 | 1.03 | 0.70 | 0.78 | 1.16 |
| 4.65 | 0.73 | 0.69 | 1.13 | 1.50 | 0.91 | 1.45 | 1.07 | 0.71 | 0.70 | 1.06 |
| 4.75 | 0.83 | 0.80 | 1.03 | 1.47 | 0.96 | 1.39 | 1.05 | 0.74 | 0.66 | 1.01 |
| 4.85 | 0.92 | 0.83 | 1.01 | 1.45 | 1.04 | 1.29 | 1.06 | 0.80 | 0.68 | 1.00 |
| 4.95 | 0.92 | 0.88 | 0.90 | 1.35 | 1.08 | 1.17 | 1.05 | 0.82 | 0.69 | 0.94 |
| 5.05 | 1.09 | 0.95 | 0.85 | 1.38 | 1.13 | 1.11 | 1.00 | 0.86 | 0.71 | 0.93 |
| 5.15 | 1.33 | 0.98 | 0.79 | 1.29 | 1.17 | 1.06 | 0.99 | 0.91 | 0.71 | 0.91 |
| 5.25 | 1.25 | 1.02 | 0.74 | 1.23 | 1.21 | 0.97 | 0.94 | 0.99 | 0.71 | 0.92 |
| 5.35 | 1.34 | 1.03 | 0.71 | 1.25 | 1.23 | 0.94 | 0.94 | 1.04 | 0.75 | 0.90 |
| 5.45 | 1.34 | 1.03 | 0.74 | 1.25 | 1.22 | 0.92 | 0.93 | 1.04 | 0.75 | 0.88 |
| 5.55 | 1.37 | 1.03 | 0.70 | 1.26 | 1.21 | 0.89 | 0.90 | 1.13 | 0.79 | 0.96 |
| 5.65 | 1.39 | 1.06 | 0.73 | 1.17 | 1.20 | 0.89 | 0.90 | 1.16 | 0.81 | 0.89 |
| 5.75 | 1.37 | 1.01 | 0.68 | 1.15 | 1.15 | 0.88 | 0.87 | 1.17 | 0.83 | 0.88 |
| 5.85 | 1.36 | 1.00 | 0.71 | 1.12 | 1.12 | 0.90 | 0.89 | 1.20 | 0.83 | 0.91 |
| 5.95 | 1.42 | 0.98 | 0.73 | 1.09 | 1.08 | 0.91 | 0.90 | 1.26 | 0.91 | 0.96 |

At 1500 K:

| r (Å) | O–O | O–F | O–Mg | O–Sn | F–F | F–Mg | F–Sn | Mg–Mg | Mg–Sn | Sn–Sn |
| --- | --- | --- | --- | --- | --- | --- | --- | --- | --- | --- |
| 1.55 | 0 | 0 | 0 | 0 | 0 | 0.01 | 0 | 0 | 0 | 0 |
| 1.65 | 0 | 0 | 0.02 | 0.01 | 0 | 0.54 | 0 | 0 | 0 | 0 |
| 1.75 | 0 | 0 | 0.45 | 0.12 | 0 | 3.65 | 0.01 | 0 | 0 | 0 |
| 1.85 | 0 | 0 | 1.87 | 2.81 | 0 | 7.45 | 0.26 | 0 | 0 | 0 |
| 1.95 | 0 | 0 | 2.83 | 10.36 | 0 | 7.52 | 1.29 | 0 | 0 | 0 |
| 2.05 | 0 | 0 | 2.67 | 14.20 | 0.01 | 5.29 | 2.42 | 0 | 0 | 0 |
| 2.15 | 0 | 0.02 | 1.89 | 10.76 | 0.08 | 2.97 | 2.39 | 0 | 0 | 0 |
| 2.25 | 0.03 | 0.06 | 1.02 | 5.35 | 0.29 | 1.64 | 1.71 | 0 | 0 | 0 |
| 2.35 | 0.39 | 0.17 | 0.58 | 2.83 | 0.67 | 1.04 | 1.23 | 0 | 0 | 0 |
| 2.45 | 0.93 | 0.52 | 0.41 | 1.46 | 1.22 | 0.66 | 0.92 | 0.02 | 0 | 0 |
| 2.55 | 1.90 | 0.98 | 0.27 | 0.85 | 1.68 | 0.51 | 0.75 | 0.04 | 0 | 0 |
| 2.65 | 3.18 | 1.35 | 0.20 | 0.63 | 2.07 | 0.45 | 0.67 | 0.16 | 0 | 0 |
| 2.75 | 3.59 | 1.59 | 0.19 | 0.44 | 2.16 | 0.40 | 0.62 | 0.37 | 0.03 | 0.01 |
| 2.85 | 3.69 | 1.70 | 0.17 | 0.36 | 2.13 | 0.37 | 0.59 | 0.87 | 0.09 | 0.05 |
| 2.95 | 3.55 | 1.69 | 0.15 | 0.37 | 2.03 | 0.40 | 0.61 | 1.22 | 0.23 | 0.11 |
| 3.05 | 3.03 | 1.61 | 0.17 | 0.36 | 1.86 | 0.42 | 0.63 | 1.80 | 0.41 | 0.34 |
| 3.15 | 2.83 | 1.33 | 0.17 | 0.36 | 1.64 | 0.46 | 0.61 | 2.11 | 0.64 | 0.68 |
| 3.25 | 2.65 | 1.20 | 0.19 | 0.43 | 1.45 | 0.53 | 0.66 | 2.51 | 0.90 | 1.03 |
| 3.35 | 1.93 | 1.07 | 0.24 | 0.44 | 1.29 | 0.61 | 0.65 | 2.71 | 1.06 | 1.55 |
| 3.45 | 1.28 | 0.94 | 0.30 | 0.49 | 1.15 | 0.66 | 0.66 | 2.73 | 1.22 | 1.82 |
| 3.55 | 1.01 | 0.79 | 0.40 | 0.56 | 1.02 | 0.79 | 0.69 | 2.86 | 1.39 | 2.19 |
| 3.65 | 0.94 | 0.74 | 0.40 | 0.49 | 0.95 | 0.85 | 0.72 | 2.68 | 1.46 | 2.23 |
| 3.75 | 0.83 | 0.64 | 0.54 | 0.71 | 0.89 | 0.94 | 0.74 | 2.39 | 1.52 | 2.18 |
| 3.85 | 0.65 | 0.67 | 0.65 | 0.69 | 0.83 | 1.06 | 0.80 | 1.82 | 1.47 | 2.16 |
| 3.95 | 0.42 | 0.60 | 0.71 | 0.75 | 0.82 | 1.17 | 0.84 | 1.38 | 1.36 | 1.86 |
| 4.05 | 0.54 | 0.63 | 0.76 | 0.90 | 0.77 | 1.24 | 0.88 | 1.07 | 1.28 | 1.74 |
| 4.15 | 0.42 | 0.60 | 0.87 | 0.89 | 0.76 | 1.31 | 0.89 | 0.88 | 1.09 | 1.56 |
| 4.25 | 0.52 | 0.60 | 1.02 | 1.11 | 0.76 | 1.43 | 0.95 | 0.79 | 0.93 | 1.42 |
| 4.35 | 0.44 | 0.66 | 1.00 | 1.09 | 0.78 | 1.47 | 1.00 | 0.74 | 0.89 | 1.25 |
| 4.45 | 0.54 | 0.66 | 1.12 | 1.20 | 0.80 | 1.48 | 1.08 | 0.69 | 0.87 | 1.22 |
| 4.55 | 0.52 | 0.66 | 1.22 | 1.27 | 0.84 | 1.47 | 1.08 | 0.67 | 0.79 | 1.19 |
| 4.65 | 0.65 | 0.77 | 1.21 | 1.38 | 0.89 | 1.42 | 1.10 | 0.72 | 0.79 | 1.06 |
| 4.75 | 0.75 | 0.82 | 1.14 | 1.35 | 0.95 | 1.36 | 1.10 | 0.69 | 0.74 | 1.05 |
| 4.85 | 0.78 | 0.87 | 1.13 | 1.40 | 0.98 | 1.26 | 1.10 | 0.74 | 0.73 | 1.02 |
| 4.95 | 0.83 | 0.92 | 1.05 | 1.34 | 1.04 | 1.17 | 1.07 | 0.79 | 0.74 | 0.95 |
| 5.05 | 0.91 | 1.00 | 0.97 | 1.18 | 1.09 | 1.11 | 1.04 | 0.83 | 0.75 | 0.87 |
| 5.15 | 1.00 | 1.00 | 0.93 | 1.22 | 1.13 | 1.04 | 1.05 | 0.86 | 0.76 | 0.88 |
| 5.25 | 1.10 | 1.08 | 0.87 | 1.11 | 1.16 | 0.97 | 1.01 | 0.93 | 0.78 | 0.84 |
| 5.35 | 1.13 | 1.07 | 0.83 | 1.07 | 1.18 | 0.94 | 0.97 | 0.99 | 0.80 | 0.89 |
| 5.45 | 1.01 | 1.12 | 0.85 | 1.04 | 1.17 | 0.90 | 0.96 | 1.03 | 0.77 | 0.85 |
| 5.55 | 1.09 | 1.08 | 0.77 | 1.02 | 1.18 | 0.88 | 0.93 | 1.06 | 0.82 | 0.89 |
| 5.65 | 1.17 | 1.12 | 0.76 | 1.05 | 1.16 | 0.88 | 0.93 | 1.12 | 0.86 | 0.82 |
| 5.75 | 1.22 | 1.11 | 0.83 | 0.98 | 1.12 | 0.87 | 0.90 | 1.18 | 0.90 | 0.89 |
| 5.85 | 1.16 | 1.06 | 0.84 | 1.04 | 1.10 | 0.88 | 0.92 | 1.20 | 0.91 | 0.87 |
| 5.95 | 1.02 | 1.01 | 0.85 | 0.99 | 1.06 | 0.91 | 0.94 | 1.24 | 0.91 | 0.89 |

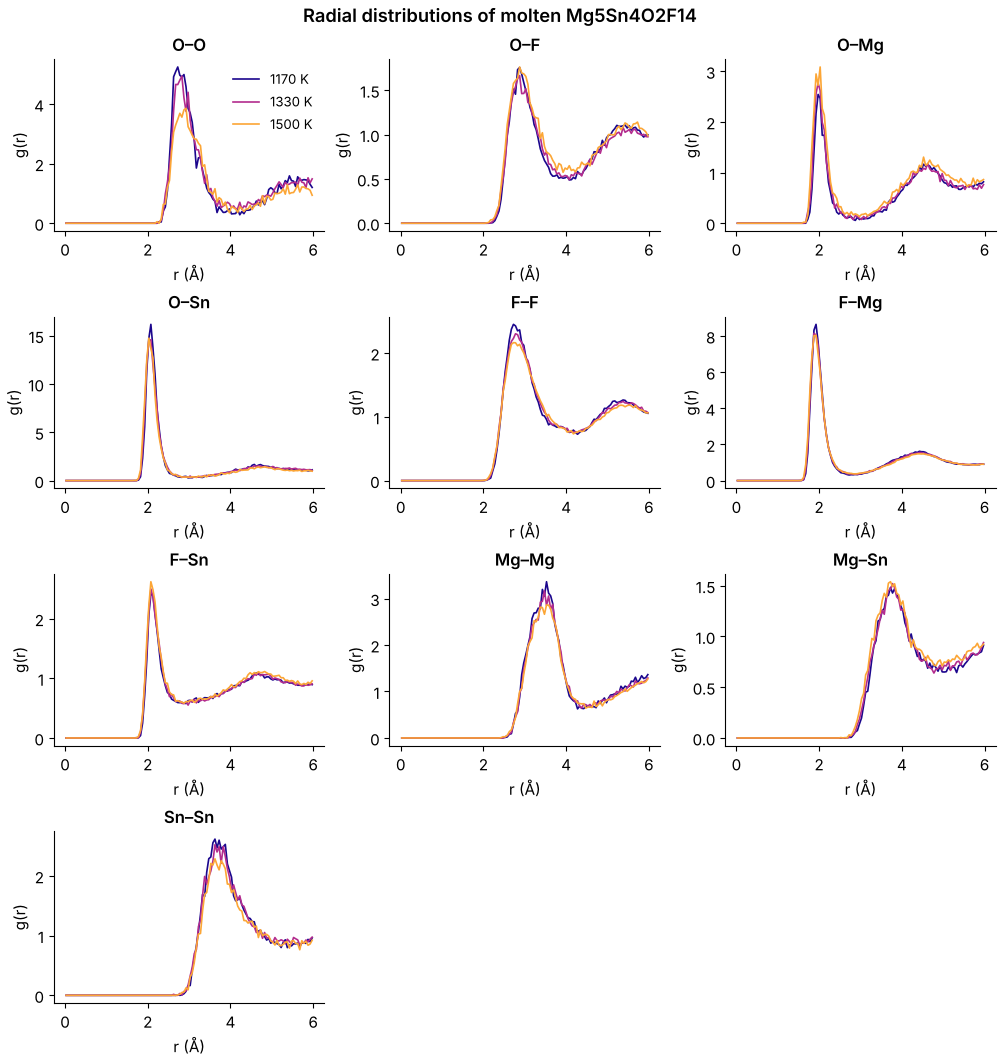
The radial distribution of each pair of elements in molten Mg5Sn4O2F14, at 1170, 1330 and 1500 K.

The number of neighbours is the integral of 4πr²ρ g(r) out to the minimum after the first peak, on the finer steps. A peak under 0.8 doesn't count, and a pair is left out unless g(r), smoothed, then falls to under 1 and under 0.6 of the peak within the range gathered.

| T (K) | Pair | Peak (Å) | Height | Minimum (Å) | Of the second round the first | Of the first round the second |
| --- | --- | --- | --- | --- | --- | --- |
| 1170 | O–O | 2.73 | 5.2 | 4.15 | 1.92 | 1.92 |
| 1330 | O–O | 2.83 | 4.9 | 4.15 | 1.87 | 1.87 |
| 1500 | O–O | 2.93 | 3.9 | 4.35 | 1.75 | 1.75 |
| 1170 | O–F | 2.88 | 1.8 | 4.15 | 6.67 | 0.95 |
| 1330 | O–F | 2.88 | 1.7 | 4.10 | 6.38 | 0.91 |
| 1500 | O–F | 2.88 | 1.8 | 4.25 | 7.30 | 1.04 |
| 1170 | O–Mg | 1.98 | 2.5 | 2.90 | 0.57 | 0.23 |
| 1330 | O–Mg | 1.98 | 2.8 | 3.05 | 0.64 | 0.26 |
| 1500 | O–Mg | 2.02 | 3.1 | 3.00 | 0.74 | 0.30 |
| 1170 | O–Sn | 2.08 | 16.2 | 3.05 | 2.71 | 1.36 |
| 1330 | O–Sn | 2.08 | 14.6 | 3.20 | 2.65 | 1.32 |
| 1500 | O–Sn | 2.02 | 14.7 | 3.00 | 2.41 | 1.21 |
| 1170 | F–F | 2.73 | 2.5 | 4.30 | 10.92 | 10.92 |
| 1330 | F–F | 2.78 | 2.3 | 4.20 | 9.95 | 9.95 |
| 1500 | F–F | 2.73 | 2.2 | 4.20 | 9.39 | 9.39 |
| 1170 | F–Mg | 1.93 | 8.6 | 2.80 | 1.83 | 5.12 |
| 1330 | F–Mg | 1.88 | 8.1 | 2.90 | 1.81 | 5.07 |
| 1500 | F–Mg | 1.93 | 8.0 | 2.90 | 1.75 | 4.89 |
| 1170 | F–Sn | 2.08 | 2.4 | 2.85 | 0.68 | 2.39 |
| 1330 | F–Sn | 2.08 | 2.5 | 2.90 | 0.71 | 2.48 |
| 1500 | F–Sn | 2.08 | 2.6 | 2.90 | 0.70 | 2.47 |
| 1170 | Mg–Mg | 3.53 | 3.4 | 4.40 | 5.50 | 5.50 |
| 1330 | Mg–Mg | 3.48 | 3.2 | 4.40 | 5.15 | 5.15 |
| 1500 | Mg–Mg | 3.53 | 2.9 | 4.55 | 5.04 | 5.04 |
| 1170 | Mg–Sn | 3.73 | 1.5 | 5.05 | 3.60 | 4.50 |
| 1330 | Mg–Sn | 3.78 | 1.5 | 4.80 | 3.01 | 3.76 |
| 1500 | Mg–Sn | 3.73 | 1.5 | 4.85 | 3.14 | 3.93 |
| 1170 | Sn–Sn | 3.62 | 2.6 | 5.50 | 7.08 | 7.08 |
| 1330 | Sn–Sn | 3.62 | 2.5 | 5.75 | 7.52 | 7.52 |
| 1500 | Sn–Sn | 3.62 | 2.3 | 5.70 | 6.62 | 6.62 |

## Diffusion

The mean squared displacement of O, in Å²:

| Time (ps) | 1170 K | 1330 K | 1500 K |
| --- | --- | --- | --- |
| 0.1 | 0.26 | 0.34 | 0.39 |
| 0.2 | 0.45 | 0.62 | 0.71 |
| 0.3 | 0.61 | 0.87 | 1.03 |
| 0.4 | 0.75 | 1.09 | 1.33 |
| 0.7 | 1.05 | 1.67 | 2.14 |
| 1.2 | 1.38 | 2.46 | 3.28 |
| 1.9 | 1.77 | 3.37 | 4.78 |
| 3.1 | 2.39 | 5.00 | 7.15 |
| 5.0 | 3.21 | 7.40 | 10.82 |
| 7.5 | 4.36 | 10.26 | 15.72 |
| 10.0 | 5.45 | 12.97 | 20.21 |
| 12.5 | 6.57 | 15.99 | 24.69 |
| 15.0 | 7.74 | 18.91 | 28.81 |
| 17.5 | 8.79 | 21.43 | 31.11 |
| 20.0 | 9.61 | 24.45 | 34.77 |

The mean squared displacement of F, in Å²:

| Time (ps) | 1170 K | 1330 K | 1500 K |
| --- | --- | --- | --- |
| 0.1 | 0.46 | 0.58 | 0.66 |
| 0.2 | 0.78 | 1.03 | 1.25 |
| 0.3 | 1.02 | 1.41 | 1.75 |
| 0.4 | 1.23 | 1.75 | 2.21 |
| 0.7 | 1.75 | 2.68 | 3.52 |
| 1.2 | 2.51 | 4.09 | 5.57 |
| 1.9 | 3.47 | 6.04 | 8.32 |
| 3.1 | 5.02 | 9.33 | 12.96 |
| 5.0 | 7.52 | 14.40 | 20.06 |
| 7.5 | 10.73 | 21.25 | 29.13 |
| 10.0 | 13.95 | 27.93 | 38.03 |
| 12.5 | 17.15 | 35.03 | 47.08 |
| 15.0 | 20.48 | 41.24 | 55.81 |
| 17.5 | 23.96 | 48.05 | 64.39 |
| 20.0 | 27.50 | 53.16 | 73.15 |

The mean squared displacement of Mg, in Å²:

| Time (ps) | 1170 K | 1330 K | 1500 K |
| --- | --- | --- | --- |
| 0.1 | 0.25 | 0.32 | 0.37 |
| 0.2 | 0.43 | 0.58 | 0.69 |
| 0.3 | 0.57 | 0.80 | 0.98 |
| 0.4 | 0.69 | 1.00 | 1.25 |
| 0.7 | 0.98 | 1.53 | 1.99 |
| 1.2 | 1.37 | 2.32 | 3.13 |
| 1.9 | 1.88 | 3.39 | 4.65 |
| 3.1 | 2.61 | 5.18 | 7.27 |
| 5.0 | 3.78 | 8.04 | 11.32 |
| 7.5 | 5.30 | 11.86 | 16.84 |
| 10.0 | 6.83 | 15.63 | 22.10 |
| 12.5 | 8.38 | 19.82 | 27.64 |
| 15.0 | 9.98 | 23.70 | 32.84 |
| 17.5 | 11.54 | 27.60 | 37.95 |
| 20.0 | 12.87 | 30.72 | 43.31 |

The mean squared displacement of Sn, in Å²:

| Time (ps) | 1170 K | 1330 K | 1500 K |
| --- | --- | --- | --- |
| 0.1 | 0.16 | 0.20 | 0.22 |
| 0.2 | 0.42 | 0.52 | 0.61 |
| 0.3 | 0.64 | 0.83 | 1.00 |
| 0.4 | 0.82 | 1.10 | 1.37 |
| 0.7 | 1.18 | 1.75 | 2.32 |
| 1.2 | 1.56 | 2.63 | 3.66 |
| 1.9 | 2.05 | 3.73 | 5.45 |
| 3.1 | 2.78 | 5.64 | 8.37 |
| 5.0 | 3.82 | 8.35 | 12.68 |
| 7.5 | 5.08 | 11.55 | 18.39 |
| 10.0 | 6.37 | 14.84 | 23.42 |
| 12.5 | 7.61 | 18.94 | 28.72 |
| 15.0 | 8.91 | 22.52 | 33.19 |
| 17.5 | 10.34 | 26.15 | 36.74 |
| 20.0 | 11.76 | 29.70 | 40.67 |

D is a sixth of the slope between a tenth and four tenths of the run, with an error from resampling the atoms. The table has it in 10⁻⁵ cm²/s, which is a tenth of an Å²/ps.

| Element | 1170 K | 1330 K | 1500 K |
| --- | --- | --- | --- |
| O | 0.72 ± 0.10 | 1.89 ± 0.29 | 2.65 ± 0.28 |
| F | 2.21 ± 0.13 | 4.36 ± 0.25 | 5.89 ± 0.28 |
| Mg | 1.02 ± 0.07 | 2.56 ± 0.20 | 3.55 ± 0.32 |
| Sn | 0.88 ± 0.09 | 2.40 ± 0.21 | 3.11 ± 0.30 |

## Ionic conductivity

If the ions moved independently with their nominal charges, σ would be Σ N q² D / (V kT), which is 16.02 S/cm when q is in e, D in Å²/ps, V in Å³ and kT in eV. At 1170 K that is 16.02 × (24 × 2² × 0.0722 + 168 × 1² × 0.2212 + 60 × 2² × 0.1021 + 48 × 2² × 0.0878)/(5218 × 0.1008) = 2.60 S/cm. Ions that are bound in a complex move together and carry less. So the second value uses the growth of the squared total dipole, Σ q r, between 1 and 3 ps, in the place of 6 t Σ N q² D. Its error is from five blocks.

| T (K) | Independent (S/cm) | Dipole's growth over 6 t V (e²/Å ps) | Together (S/cm) |
| --- | --- | --- | --- |
| 1170 | 2.60 ± 0.11 | 1.12e-2 ± 1.47e-3 | 1.78 ± 0.23 |
| 1330 | 5.09 ± 0.21 | 2.45e-2 ± 6.06e-3 | 3.42 ± 0.85 |
| 1500 | 5.81 ± 0.24 | 2.85e-2 ± 2.76e-3 | 3.53 ± 0.34 |

## Viscosity

The viscosity is V/kT times the integral of a shear stress's correlation with itself. Five independent shear stresses were followed, each in two halves of the run, and the error is the standard error of those ten. The table has the integral in mPa s against its upper limit.

| Limit (ps) | 1170 K | 1330 K | 1500 K |
| --- | --- | --- | --- |
| 0.2 | 1.61 ± 0.08 | 1.25 ± 0.06 | 1.01 ± 0.05 |
| 0.4 | 2.11 ± 0.16 | 1.53 ± 0.10 | 1.21 ± 0.05 |
| 0.6 | 2.49 ± 0.21 | 1.66 ± 0.15 | 1.29 ± 0.08 |
| 0.8 | 2.71 ± 0.23 | 1.85 ± 0.19 | 1.36 ± 0.11 |
| 1.0 | 2.98 ± 0.27 | 2.06 ± 0.20 | 1.46 ± 0.13 |
| 1.2 | 3.09 ± 0.28 | 2.10 ± 0.25 | 1.53 ± 0.16 |
| 1.4 | 3.18 ± 0.29 | 2.18 ± 0.27 | 1.57 ± 0.18 |
| 1.6 | 3.27 ± 0.32 | 2.23 ± 0.27 | 1.60 ± 0.21 |
| 1.8 | 3.36 ± 0.36 | 2.33 ± 0.29 | 1.71 ± 0.21 |
| 2.0 | 3.50 ± 0.39 | 2.29 ± 0.32 | 1.79 ± 0.22 |
| 2.2 | 3.49 ± 0.41 | 2.24 ± 0.33 | 1.89 ± 0.21 |
| 2.4 | 3.37 ± 0.45 | 2.31 ± 0.37 | 1.96 ± 0.22 |
| 2.6 | 3.31 ± 0.50 | 2.37 ± 0.39 | 2.06 ± 0.22 |
| 2.8 | 3.24 ± 0.53 | 2.43 ± 0.42 | 2.11 ± 0.24 |
| 3.0 | 3.26 ± 0.56 | 2.52 ± 0.48 | 2.15 ± 0.23 |
| 3.2 | 3.16 ± 0.55 | 2.55 ± 0.57 | 2.11 ± 0.23 |
| 3.4 | 3.10 ± 0.55 | 2.66 ± 0.64 | 2.11 ± 0.26 |
| 3.6 | 3.03 ± 0.52 | 2.73 ± 0.68 | 2.10 ± 0.29 |
| 3.8 | 2.98 ± 0.49 | 2.72 ± 0.69 | 2.18 ± 0.31 |
| 4.0 | 2.91 ± 0.47 | 2.80 ± 0.69 | 2.28 ± 0.34 |

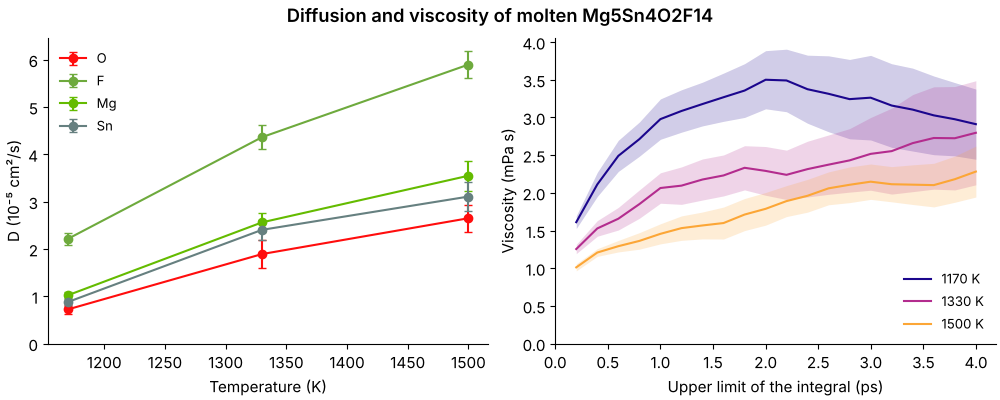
Each element's diffusion coefficient in molten Mg5Sn4O2F14 against temperature (left), and the Green–Kubo integral of its shear stress with its standard error (right). Its noise grows with the limit, so a viscosity is read from the first stretch that rises by under 15%, if there is one, and leaves out any later drift.

Noise grows with the limit, so the value taken is the mean over the first stretch, from 0.6, 1, 1.4 or 2 ps to twice that, in which the integral rises by under 15%. Half that stretch's change is added to its error in quadrature. Failing such a stretch the last is used, and gives only a lower limit if the rise is larger than the error. At 1170 K it is 3.34 ± 0.41 mPa s, from 1.4 to 2.8 ps. At 1330 K it is 2.20 ± 0.29 mPa s, from 1 to 2 ps. At 1500 K it is over 2.07 ± 0.35 mPa s, from 2 to 4 ps.
